# The orderings of Sr4Cu8Si5Se3O24 on framework F4

The nominal charges in Sr4Cu8Si5Se3O24 are Sr +2, Cu +1, Si +4, Se +4 and O -2. This lists ways in which its elements can be arranged on one framework, each relaxed, atoms and cell together. These energies come from a learned interatomic potential, not from DFT, and are for static structures at zero pressure.

Framework F4 was taken from state S3505. In its cell of 44 atoms, Si and Se share sites, which gives 56 arrangements. With the shared sites taken as alike it has space group P1, and 1 symmetry operations map the cell on itself. Symmetry leaves 56 distinct ones, and all were relaxed. In 32 the atoms left the framework as they relaxed.

The mean cell, in Å and degrees: a 5.012, b 12.112, c 11.722, α 112.2, β 91.4, γ 94.7
Its other atoms, in fractional coordinates:
Sr 0.242 0.539 0.810
Sr 0.945 0.988 0.566
Sr 0.037 0.119 0.276
Sr 0.734 0.465 0.062
Cu 0.044 0.281 0.600
Cu 0.591 0.237 0.749
Cu 0.382 0.958 0.782
Cu 0.063 0.792 0.819
Cu 0.254 0.412 0.240
Cu 0.386 0.860 0.289
Cu 0.301 0.631 0.256
Cu 0.796 0.392 0.303
O 0.083 0.720 0.970
O 0.076 0.131 0.785
O 0.278 0.935 0.925
O 0.629 0.599 0.956
O 0.444 0.291 0.904
O 0.997 0.361 0.867
O 0.449 0.913 0.614
O 0.326 0.394 0.603
O 0.515 0.690 0.581
O 0.913 0.644 0.699
O 0.737 0.179 0.601
O 0.261 0.080 0.470
O 0.031 0.757 0.538
O 0.623 0.256 0.423
O 0.760 0.502 0.475
O 0.224 0.344 0.361
O 0.379 0.772 0.384
O 0.717 0.027 0.376
O 0.251 0.937 0.162
O 0.670 0.300 0.138
O 0.578 0.076 0.111
O 0.656 0.828 0.996
O 0.237 0.491 0.133
O 0.020 0.155 0.072
The shared sites:
1 0.426 0.937 0.050
2 0.452 0.379 0.472
3 0.543 0.126 0.465
4 0.354 0.777 0.521
5 0.816 0.643 0.567
6 0.791 0.726 0.018
7 0.133 0.257 0.885
8 0.730 0.171 0.051

Each line gives the elements on the shared sites in that order, the space group before relaxing if it isn't P1, the number of arrangements that symmetry makes the same as this one, the relaxed volume in Å³/atom, and the energy in meV per atom above the lowest state of Sr4Cu8Si5Se3O24 that the search found. 

Si Se Si Si Si Si Se Se, ×1, 15.14, +129.3
Si Si Si Si Se Se Si Se, ×1, 14.82, +145.0
Si Se Si Si Si Se Si Se, ×1, 14.87, +132.3
Se Se Si Si Se Si Si Si, ×1, 15.70, +142.2, left the framework
Si Si Se Si Si Se Se Si, ×1, 14.88, +145.8
Se Si Si Si Si Se Se Si, ×1, 14.57, +114.8
Si Se Se Si Se Si Si Si, ×1, 14.78, +173.2, left the framework
Si Si Si Si Se Si Se Se, ×1, 15.03, +145.1
Se Si Si Se Si Si Se Si, ×1, 14.31, +324.8
Si Se Si Se Si Si Si Se, ×1, 14.59, +127.4, left the framework
Si Si Se Se Si Si Se Si, ×1, 15.77, +107.2, left the framework
Se Si Si Se Si Se Si Si, ×1, 14.26, +110.1
Si Si Si Se Se Si Si Se, ×1, 15.21, +98.0, left the framework
Si Si Se Se Si Se Si Si, ×1, 15.66, +142.3, left the framework
Si Si Se Se Si Si Si Se, ×1, 15.62, +167.4, left the framework
Si Se Si Se Si Si Se Si, ×1, 14.97, +127.3, left the framework
Si Si Si Se Se Se Si Si, ×1, 15.11, +96.3, left the framework
Se Si Si Se Si Si Si Se, ×1, 14.90, +96.8, left the framework
Si Se Si Se Si Se Si Si, ×1, 14.31, +130.0
Si Si Si Se Se Si Se Si, ×1, 16.04, +144.4, left the framework
Si Si Si Si Se Se Se Si, ×1, 15.61, +122.9, left the framework
Se Se Se Si Si Si Si Si, ×1, 14.75, +103.4, left the framework
Se Si Si Si Si Si Se Se, ×1, 14.64, +69.4, left the framework
Si Si Se Si Si Si Se Se, ×1, 15.31, +143.6
Se Si Si Si Si Se Si Se, ×1, 14.83, +123.8
Si Si Se Si Si Se Si Se, ×1, 14.87, +130.3
Si Se Si Si Si Se Se Si, ×1, 15.16, +146.6
Se Si Se Si Se Si Si Si, ×1, 16.05, +165.3, left the framework
Se Si Si Se Se Si Si Si, ×1, 15.04, +123.0, left the framework
Si Si Si Se Si Se Si Se, ×1, 14.38, +149.2
Si Si Se Se Se Si Si Si, ×1, 16.27, +190.6, left the framework
Si Se Se Se Si Si Si Si, ×1, 14.35, +147.8, left the framework
Si Si Si Se Si Si Se Se, ×1, 14.69, +155.3
Se Se Si Se Si Si Si Si, ×1, 14.31, +117.5, left the framework
Si Se Si Si Se Si Si Se, ×1, 14.92, +139.0, left the framework
Si Si Se Si Se Si Se Si, ×1, 16.01, +167.8, left the framework
Se Se Si Si Si Se Si Si, ×1, 14.50, +97.5
Si Se Se Si Si Se Si Si, ×1, 14.32, +109.4
Se Si Si Si Se Si Se Si, ×1, 15.07, +273.9, left the framework
Si Si Si Si Si Se Se Se, ×1, 14.64, +80.6
Se Si Se Si Si Si Si Se, ×1, 15.85, +98.2, left the framework
Si Si Se Si Se Se Si Si, ×1, 15.59, +128.8, left the framework
Se Se Si Si Si Si Se Si, ×1, 14.83, +135.4, left the framework
Si Se Se Si Si Si Se Si, ×1, 15.29, +193.3
Se Si Si Si Se Se Si Si, ×1, 14.73, +106.8
Se Si Si Si Se Si Si Se, ×1, 14.71, +129.2, left the framework
Si Si Se Si Se Si Si Se, ×1, 15.20, +184.1
Se Si Se Si Si Se Si Si, ×1, 14.84, +97.9, left the framework
Si Se Si Si Se Si Se Si, ×1, 15.04, +130.9, left the framework
Si Se Se Si Si Si Si Se, ×1, 15.11, +179.2
Se Se Si Si Si Si Si Se, ×1, 14.63, +90.0, left the framework
Se Si Se Si Si Si Se Si, ×1, 14.77, +141.5, left the framework
Si Se Si Si Se Se Si Si, ×1, 14.86, +116.4
Si Se Si Se Se Si Si Si, ×1, 14.77, +127.9
Si Si Si Se Si Se Se Si, ×1, 15.72, +117.7, left the framework
Se Si Se Se Si Si Si Si, ×1, 15.46, +132.0, left the framework

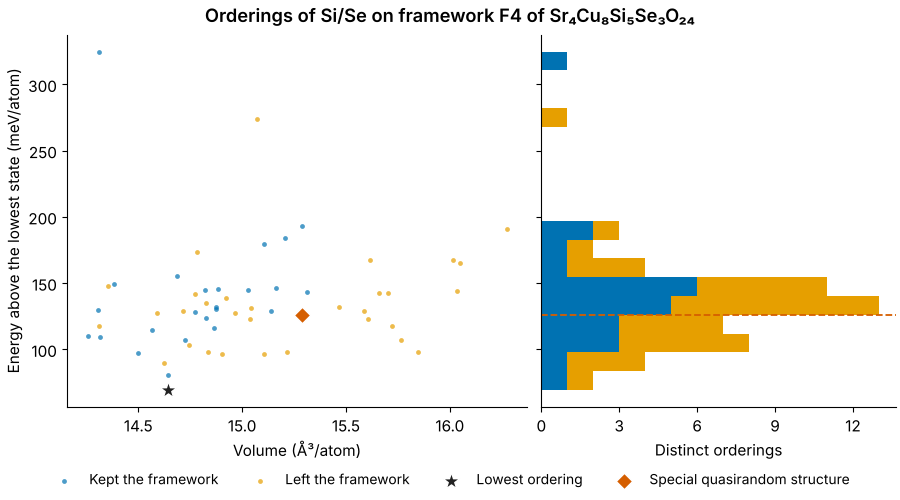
The 56 distinct orderings of Si/Se in the 44-atom cell of framework F4 lie from +69.4 to +324.8 meV/atom once relaxed. The special quasirandom structure lies at +125.7. The mean over all arrangements is +136.9. In 32 the atoms left the framework.
